# Polymorphs under pressure: ZrBClO3, polymorph S1

DFT here is VASP in r²SCAN+rVV10.

The nominal charges in ZrBClO3 are Zr +4, B +3, Cl -1 and O -2.

## The polymorphs of ZrBClO3 under pressure

Pressure favours the denser polymorph, since its free energy rises at a rate equal to its volume. All are counted from S1, which has the lowest free energy at 300 K among those calculated in DFT, though it need not have the lowest static energy. To first order, one that lies ΔF above it and differs in volume by ΔV overtakes it at P = −ΔF/ΔV, where one GPa times one Å³ is 6.2415 meV. The static energy ΔE gives a second estimate, without vibrations or the orderings' entropy.

No new runs are needed for this. A static energy is that of the polymorph's lowest state, as it was relaxed for the ranking in r²SCAN+rVV10, with no spin–orbit coupling, and a volume is the mean over its states by their shares at 300 K. The free energies are those of the polymorphs' ranking, which adds the learned potential's harmonic vibrations and the orderings' entropy to DFT's energies. A relaxation settles a volume only roughly, so a ΔV within a chosen 0.5%, here 0.074 Å³/atom, is taken to leave the crossing unresolved.

| polymorph | volume (Å³/atom) | ΔV (Å³/atom) | ΔF at 300 K (meV/atom) | static ΔE (meV/atom) | crossing at 300 K (GPa) | static crossing (GPa) |
| --- | --- | --- | --- | --- | --- | --- |
| S1 | 14.893 | 0.000 | 0.00 | 0.00 | — | — |
| S3 | 13.577 | -1.316 | +19.54 | +16.42 | 2.38 | 2.00 |
| S2 | 14.993 | +0.100 | +21.58 | +19.62 | none | none |
| S4 | 11.537 | -3.356 | +28.71 | +17.16 | 1.37 | 0.82 |

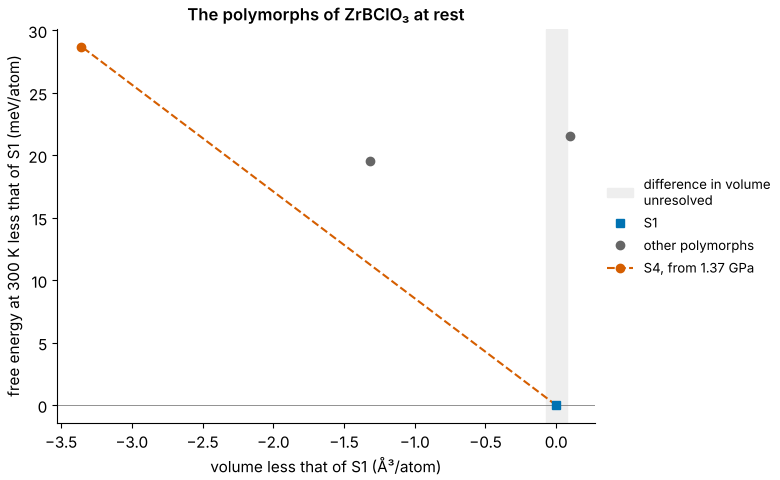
Each polymorph's free energy at 300 K against its static volume, both counted from those of S1. Pressure favours the points to the left. A dashed line leads to each polymorph that takes over, and its steepness is proportional to the pressure at which it does.

First order neglects that two polymorphs may compress differently, so it holds only at a pressure that is small beside the bulk modulus. That of S1 is 38.8 GPa, and the order is followed to a fifth of it, 7.8 GPa. At 300 K, S4 takes over from S1 at 28.71/(3.356 × 6.2415) = 1.37 GPa. Moving their difference in volume by 0.074 either way makes that 1.34 to 1.40 GPa, and each meV per atom of error in their free energies moves it by 0.05 GPa.

### How far to trust it

The thermal terms are the learned potential's and harmonic, which is poor for a polymorph with soft modes, and nothing here measures their error. The volumes are static ones at rest, so thermal expansion is left out. Only polymorphs that were calculated in DFT are compared, so a denser one that is high at rest would be missed, and so would decomposition into other compounds.
